# The electronic properties of each polymorph of BaSrV3PbO9

The nominal charges in BaSrV3PbO9 are Ba +2, Sr +2, V +4, Pb +2 and O -2. A search with a learned interatomic potential found its low states, of which a few were chosen to stand for the rest. The states were relaxed in DFT (VASP 6.6.1, r²SCAN+rVV10, PAW, a cutoff of 600 eV, no spin-orbit coupling and no U), keeping their symmetry. They were picked by the potential's energies, as the lowest states of the close polymorphs and of some unlike ones, with samples of the orderings, so some low states are left out. The relaxations used a coarser k-mesh than the final energies and bands. Spins started parallel, so other magnetic orders weren't tried here. A structure is given by its space group, its conventional cell in Å and degrees, and one atom of each site, with its Wyckoff position and fractional coordinates. Wave vectors and meshes refer to the primitive cell that was calculated, which isn't always the one printed. An atom's neighbours are those within 1.2 times the distance of its nearest, with each distance scaled by the two atoms' covalent radii, and any within the sum of those radii.

The states, with their space group (at a looser tolerance than in the listed structures), their energy in meV per atom above the lowest in DFT and in the learned potential, their volume in Å³/atom, and their r²SCAN+rVV10 gap in eV:
F1-79 (an ordering of polymorph F1), P4mm: 0.0, +4.0, 11.63, metal, spin-polarised
F1-114 (an ordering of polymorph F1), P4mm: +0.2, +4.1, 11.62, metal, spin-polarised
F1-1 (one ordering of polymorph F1), P4/mmm: +0.6, +2.7, 11.63, metal, spin-polarised
F1-131 (an ordering of polymorph F1), P4/mmm: +0.7, +4.2, 11.63, metal, spin-polarised
F1-491 (an ordering of polymorph F1), P4mm: +1.1, +4.8, 11.63, metal, spin-polarised
F1-SQS (a special quasirandom structure of polymorph F1), P4mm: +1.5, +4.6, 11.63, metal, spin-polarised
F1-848 (an ordering of polymorph F1), P4mm: +1.6, +5.2, 11.63, metal, spin-polarised
F1-1066 (an ordering of polymorph F1), P4mm: +1.8, +5.5, 11.63, metal, spin-polarised
F1-876 (an ordering of polymorph F1), P4mm: +2.4, +5.3, 11.63, metal, spin-polarised
S878 (an ordered state of polymorph F1), C2/m: +3.0, +3.7, 11.63, metal, spin-polarised
S1 (an ordered state of polymorph F1), Cm: +3.1, 0.0, 11.67, metal, not fully relaxed, spin-polarised
S1677 (an ordered state), P1: +37.9, +31.4, 12.96, metal, spin-polarised
S1633 (an ordered state), P1: +48.9, +26.8, 15.73, 0.75, spin-polarised
S1632 (an ordered state), P1: +52.6, +26.5, 17.25, 1.26, spin-polarised

The polymorphs in DFT, with the static energy of the lowest state calculated for each, in meV per atom above the lowest of all and then against the competing mixture:
F1: 0.0, +47.0
S1677: +37.9, +85.0
S1633: +48.9, +95.9
S1632: +52.6, +99.6
In static DFT BaSrV3PbO9 lies 47.0 meV/atom above Ba3V2O8, Sr3V2O8, V2Pb3O8, Pb and V6PbO11, which are DFT's lowest mixture of the solids that the potential put in a mixture at any temperature. With the potential's free energies shifted by DFT, the lowest polymorph with DFT and its free energy above the products in meV per atom are F1 at +45.6 at 100 K, F1 at +49.5 at 300 K, F1 at +52.9 at 450 K, F1 at +55.8 at 600 K and F1 at +59.7 at 900 K. On that basis, at 100, 300, 450, 600 and 900 K BaSrV3PbO9 is unstable, and would split into Ba3V2O8, Pb, Sr3V2O8, V2Pb3O8 and V6PbO11.

## Each polymorph's properties

Each polymorph has its own properties, averaged over its own orderings and no others. An ordering's share is the potential's, for all the orderings that it stands for, times the Boltzmann factor of what DFT changes in the energy of its cell. Where one ordering's DFT energy is rough, its polymorph keeps the potential's shares, and DFT moves no weight. An error of 1 meV per atom in a large cell is several kT, so DFT's shares can fall on one ordering by chance, and the average under the potential's own shares follows in brackets. The spread is that over the orderings. The polymorphs' properties are for static structures, with no thermal expansion and no shift of the gap by vibrations.

Polymorph F1 at 100 K: F1-79 99%. That is 1.0 effective orderings, and DFT moved 88% of the weight.
volume: 11.63 Å³/atom, spread 0.00 (11.63)
share that is metallic: 1.00
r²SCAN+rVV10 gap: 0.000 eV
net moment: 0.200 μB/atom
density of states at the Fermi level: 0.286 per eV and atom, spread 0.000 (0.301)

Polymorph F1 at 200 K: F1-79 86%, F1-491 5.4%, F1-114 4.3%, F1-131 3.5%. That is 1.3 effective orderings, and DFT moved 39% of the weight.
volume: 11.63 Å³/atom, spread 0.00 (11.63)
share that is metallic: 1.00
r²SCAN+rVV10 gap: 0.000 eV
net moment: 0.200 μB/atom
density of states at the Fermi level: 0.287 per eV and atom, spread 0.003 (0.293)

Polymorph F1 at 300 K: F1-79 63%, F1-491 17%, F1-131 9.4%, F1-114 6.0%, F1-848 2.5%. That is 2.3 effective orderings, and DFT moved 26% of the weight.
volume: 11.63 Å³/atom, spread 0.00 (11.63)
share that is metallic: 1.00
r²SCAN+rVV10 gap: 0.000 eV
net moment: 0.200 μB/atom
density of states at the Fermi level: 0.288 per eV and atom, spread 0.005 (0.291)

Polymorph F1 at 450 K: F1-79 39%, F1-491 28%, F1-131 13%, F1-1066 6.8%, F1-848 6.2%. That is 3.9 effective orderings, and DFT moved 15% of the weight.
volume: 11.63 Å³/atom, spread 0.00 (11.63)
share that is metallic: 1.00
r²SCAN+rVV10 gap: 0.000 eV
net moment: 0.200 μB/atom
density of states at the Fermi level: 0.289 per eV and atom, spread 0.006 (0.291)

Polymorph F1 at 600 K: F1-491 32%, F1-79 27%, F1-131 14%, F1-1066 12%, F1-848 8.5%. That is 4.6 effective orderings, and DFT moved 10% of the weight.
volume: 11.63 Å³/atom, spread 0.00 (11.63)
share that is metallic: 1.00
r²SCAN+rVV10 gap: 0.000 eV
net moment: 0.200 μB/atom
density of states at the Fermi level: 0.290 per eV and atom, spread 0.006 (0.292)

Polymorph F1 at 750 K: F1-491 33%, F1-79 21%, F1-1066 15%, F1-131 14%, F1-848 10%. That is 4.8 effective orderings, and DFT moved 7.3% of the weight.
volume: 11.63 Å³/atom, spread 0.00 (11.63)
share that is metallic: 1.00
r²SCAN+rVV10 gap: 0.000 eV
net moment: 0.200 μB/atom
density of states at the Fermi level: 0.291 per eV and atom, spread 0.006 (0.292)

Polymorph F1 at 900 K: F1-491 33%, F1-1066 18%, F1-79 17%, F1-131 14%, F1-848 11%. That is 4.9 effective orderings, and DFT moved 6.0% of the weight.
volume: 11.63 Å³/atom, spread 0.00 (11.63)
share that is metallic: 1.00
r²SCAN+rVV10 gap: 0.000 eV
net moment: 0.200 μB/atom
density of states at the Fermi level: 0.291 per eV and atom, spread 0.006 (0.292)

Polymorph F1 at 1050 K: F1-491 33%, F1-1066 20%, F1-79 15%, F1-131 13%, F1-848 11%. That is 4.9 effective orderings, and DFT moved 5.1% of the weight.
volume: 11.63 Å³/atom, spread 0.00 (11.63)
share that is metallic: 1.00
r²SCAN+rVV10 gap: 0.000 eV
net moment: 0.200 μB/atom
density of states at the Fermi level: 0.292 per eV and atom, spread 0.006 (0.292)

Polymorph F1 at 1200 K: F1-491 33%, F1-1066 22%, F1-79 13%, F1-131 13%, F1-848 12%. That is 4.9 effective orderings, and DFT moved 4.4% of the weight.
volume: 11.63 Å³/atom, spread 0.00 (11.63)
share that is metallic: 1.00
r²SCAN+rVV10 gap: 0.000 eV
net moment: 0.200 μB/atom
density of states at the Fermi level: 0.292 per eV and atom, spread 0.006 (0.292)

Polymorph F1 at 1500 K: F1-491 32%, F1-1066 24%, F1-131 12%, F1-848 12%, F1-79 11%. That is 4.8 effective orderings, and DFT moved 3.5% of the weight.
volume: 11.63 Å³/atom, spread 0.00 (11.63)
share that is metallic: 1.00
r²SCAN+rVV10 gap: 0.000 eV
net moment: 0.200 μB/atom
density of states at the Fermi level: 0.292 per eV and atom, spread 0.006 (0.293)

Polymorph F1 at 1800 K: F1-491 31%, F1-1066 26%, F1-848 12%, F1-131 12%, F1-79 10%. That is 4.8 effective orderings, and DFT moved 2.9% of the weight.
volume: 11.63 Å³/atom, spread 0.00 (11.63)
share that is metallic: 1.00
r²SCAN+rVV10 gap: 0.000 eV
net moment: 0.200 μB/atom
density of states at the Fermi level: 0.293 per eV and atom, spread 0.006 (0.293)

Polymorph S1677, which is taken as one ordered structure:
volume: 12.96 Å³/atom
share that is metallic: 1.00
r²SCAN+rVV10 gap: 0.000 eV
net moment: 0.200 μB/atom
density of states at the Fermi level: 0.116 per eV and atom

Polymorph S1633, which is taken as one ordered structure:
volume: 15.73 Å³/atom
r²SCAN+rVV10 gap: 0.751 eV
r²SCAN+rVV10 direct gap: 0.840 eV
net moment: 0.200 μB/atom
mean inverse hole mass: 0.45 per electron mass
mean inverse electron mass: 0.34 per electron mass

Polymorph S1632, which is taken as one ordered structure:
volume: 17.25 Å³/atom
r²SCAN+rVV10 gap: 1.262 eV
r²SCAN+rVV10 direct gap: 1.274 eV
net moment: 0.200 μB/atom
mean inverse hole mass: 0.04 per electron mass
mean inverse electron mass: 0.19 per electron mass

The average density of states at the Fermi level of polymorph F1 at 300 K, as each ordering's share times its value:
F1-79: 0.6260 × 0.286 = 0.1793
F1-491: 0.1723 × 0.285 = 0.0492
F1-131: 0.0939 × 0.300 = 0.0281
F1-114: 0.0601 × 0.284 = 0.0171
F1-848: 0.0255 × 0.299 = 0.0076
F1-1066: 0.0188 × 0.297 = 0.0056
F1-1: 0.0018 × 0.304 = 0.0005
F1-876: 0.0017 × 0.298 = 0.0005
The sum is 0.2879 over shares of 1.0001, which gives 0.288 per eV and atom.

The average density of states at the Fermi level of polymorph F1 at 900 K, as each ordering's share times its value:
F1-491: 0.3312 × 0.285 = 0.0945
F1-1066: 0.1808 × 0.297 = 0.0537
F1-79: 0.1732 × 0.286 = 0.0496
F1-131: 0.1361 × 0.300 = 0.0408
F1-848: 0.1068 × 0.299 = 0.0319
F1-114: 0.0368 × 0.284 = 0.0105
F1-876: 0.0321 × 0.298 = 0.0096
F1-1: 0.0032 × 0.304 = 0.0010
The sum is 0.2915 over shares of 1.0002, which gives 0.291 per eV and atom.

The mean density of states of polymorph F1 at 300 K, per eV and atom, every 0.2 eV from -8 eV, with each ordering's valence top or Fermi level at 0:
0.00 0.00 0.00 0.00 0.03 0.22 0.53 0.68 0.80 0.84 0.73 0.73 0.83 0.93 0.99 0.83 0.64 0.53 0.58 0.57 0.47 0.47 0.62 0.80 1.05 1.05 0.94 0.75 0.62 0.53 0.20 0.01 0.01 0.03 0.09 0.08 0.14 0.12 0.19 0.24 0.27 0.43 0.73 0.61 0.40 0.18 0.28 0.25 0.48 0.60 0.74 0.59 0.40 0.24 0.20 0.24 0.18 0.19 0.33 0.32 0.39 0.30 0.40 0.54 0.48 0.50 0.35

The mean density of states of polymorph F1 at 900 K, per eV and atom, every 0.2 eV from -8 eV, with each ordering's valence top or Fermi level at 0:
0.00 0.00 0.00 0.00 0.03 0.23 0.54 0.67 0.78 0.84 0.75 0.75 0.84 0.91 0.96 0.84 0.65 0.54 0.57 0.55 0.49 0.49 0.61 0.79 1.05 1.07 0.92 0.75 0.64 0.53 0.19 0.02 0.01 0.03 0.09 0.08 0.14 0.12 0.19 0.24 0.27 0.44 0.72 0.60 0.40 0.18 0.28 0.25 0.48 0.60 0.73 0.59 0.40 0.24 0.20 0.24 0.17 0.18 0.31 0.28 0.40 0.37 0.46 0.50 0.42 0.48 0.38

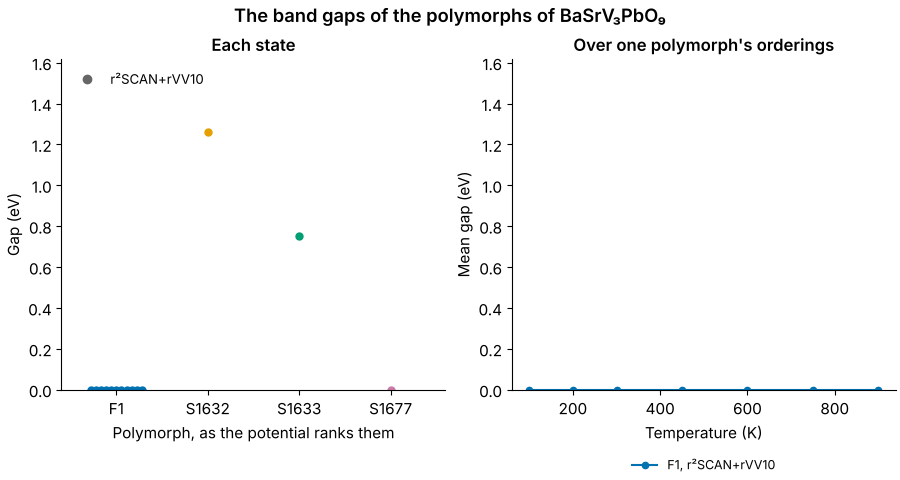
Left, the gaps of each polymorph's states that have DFT (a metal counts as 0); in r²SCAN+rVV10 F1 has 0.00 eV. Right, each polymorph with shared sites averaged over its own static orderings alone, with their spread shaded. In r²SCAN+rVV10 F1 has 0.00 eV at 300 K and 0.00 at 900 K.

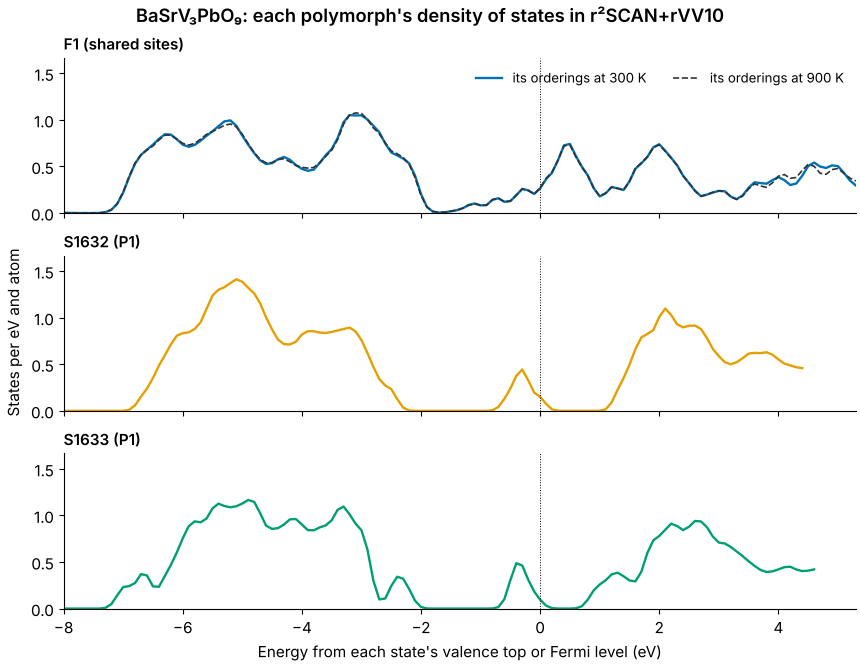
The density of states of F1, S1632 and S1633, the lowest 3 polymorphs in the potential at 300 K that have DFT. F1 is averaged over its own static orderings, as weighted at 300 and 900 K. Each state's valence top or Fermi level is put at 0, and each is smeared by 0.1 eV.
